# Photoelasticity: NaZn6Cu6Ag5I24, polymorph F2

The nominal charges in NaZn6Cu6Ag5I24 are Na +1, Zn +2, Cu +1, Ag +1 and I -1.

## Ordering F2-51 (P1)

It stands for 48% of the polymorph at 300 K. Its modes are its own, so what follows isn't averaged with other orderings.

The modes are from r²SCAN+rVV10, and the response to a field from r²SCAN, in our DFT code.

A strain changes the refractive indices. The photoelastic tensor p is the slope of the inverse of ε∞ against the strain.

The relaxed cell was strained in each of the six ways, in both senses, with the atoms held at their fractional places. The stress in GPa, positive in tension, and the forces in eV/Å are from r²SCAN+rVV10 on a mesh of 3×3×3 k-points. ε∞ is from r²SCAN on a mesh of 2×2×2. Shears are engineering strains, and tensors are listed as xx, yy, zz, yz, xz and xy. Our DFT code returned:

```
strain xx +1%
stress 0.6516 0.1246 0.2485 -0.0287 -0.0240 0.0865
ε∞ 4.647349 4.641234 4.655883 0.008215 0.008500 -0.013920
Zn1 -0.03370 -0.02636 0.02948
Zn2 -0.03665 -0.02578 0.03418
Zn3 -0.05376 -0.03280 0.02495
Zn4 -0.04491 -0.03161 0.02533
Zn5 -0.04554 -0.03102 0.03002
Zn6 -0.04027 -0.02656 0.03121
Cu1 -0.02002 -0.01262 0.01278
Cu2 -0.01984 -0.01550 0.01960
Cu3 -0.01778 -0.01620 0.02893
Cu4 -0.02116 -0.01039 0.01727
Cu5 -0.01989 -0.01388 0.02005
Cu6 -0.03176 -0.00836 0.01985
Ag1 -0.02797 -0.02201 0.02546
Ag2 -0.02565 -0.01632 0.01778
Ag3 -0.02197 -0.01530 0.02510
Ag4 -0.03194 -0.01233 0.02740
Ag5 -0.03640 -0.01229 0.02234
Na1 -0.01959 -0.01695 0.02139
I1 0.07818 0.01586 -0.00113
I2 0.01406 0.02959 -0.01982
I3 -0.03990 0.00515 -0.00076
I4 0.01881 0.01066 -0.03775
I5 0.08070 0.01971 -0.00581
I6 0.01424 0.02896 -0.01755
I7 -0.01169 0.00585 0.00583
I8 0.02387 0.00751 -0.04149
I9 0.08296 0.01523 -0.00512
I10 -0.00854 0.02289 -0.01256
I11 -0.03854 0.00070 -0.00593
I12 0.02435 0.01182 -0.03944
I13 0.10859 0.02224 -0.00972
I14 0.01794 0.03079 -0.01729
I15 -0.04601 -0.00385 -0.02225
I16 0.04122 0.00993 -0.04804
I17 0.09299 0.01893 -0.00267
I18 0.02260 0.03316 -0.02305
I19 -0.04909 -0.00095 -0.01055
I20 0.03002 0.00670 -0.03768
I21 0.08965 0.02255 -0.00777
I22 0.01739 0.02835 -0.01963
I23 -0.04285 0.00101 -0.01363
I24 0.02783 0.00346 -0.03931

strain xx -1%
stress -0.7160 -0.1289 -0.2677 0.0324 0.0312 -0.1015
ε∞ 4.673471 4.689438 4.713834 0.005546 0.006932 -0.007034
Zn1 0.04418 0.02934 -0.03431
Zn2 0.04407 0.03125 -0.03977
Zn3 0.06353 0.03734 -0.02795
Zn4 0.05423 0.03485 -0.03057
Zn5 0.05336 0.03715 -0.03343
Zn6 0.04844 0.03215 -0.03487
Cu1 0.02624 0.01677 -0.01647
Cu2 0.02682 0.01774 -0.02338
Cu3 0.02250 0.01973 -0.03266
Cu4 0.02841 0.01386 -0.02082
Cu5 0.02712 0.01803 -0.02455
Cu6 0.03944 0.01035 -0.02345
Ag1 0.03395 0.02522 -0.02841
Ag2 0.03174 0.01897 -0.02255
Ag3 0.02614 0.01872 -0.02904
Ag4 0.03977 0.01697 -0.03211
Ag5 0.04566 0.01548 -0.02744
Na1 0.02228 0.01902 -0.02405
I1 -0.08857 -0.02018 0.00396
I2 -0.01909 -0.03122 0.02402
I3 0.04162 -0.00704 0.00243
I4 -0.02597 -0.01409 0.04154
I5 -0.09178 -0.02362 0.00909
I6 -0.01935 -0.03317 0.01981
I7 0.01022 -0.00692 -0.00509
I8 -0.03099 -0.01004 0.04536
I9 -0.09331 -0.01959 0.00806
I10 0.00915 -0.02659 0.01458
I11 0.03882 -0.00287 0.00798
I12 -0.03103 -0.01388 0.04252
I13 -0.11803 -0.02742 0.01216
I14 -0.02410 -0.03492 0.02050
I15 0.04718 0.00362 0.02370
I16 -0.04898 -0.01191 0.05263
I17 -0.10302 -0.02265 0.00448
I18 -0.02821 -0.03599 0.02666
I19 0.05009 0.00063 0.01271
I20 -0.03813 -0.00846 0.04190
I21 -0.09808 -0.02834 0.01176
I22 -0.02438 -0.03192 0.02380
I23 0.04459 -0.00241 0.01640
I24 -0.03655 -0.00394 0.04486

strain yy +1%
stress 0.1238 0.6930 0.2117 -0.0570 -0.0401 -0.0159
ε∞ 4.636828 4.650651 4.657285 0.009190 0.009128 -0.009964
Zn1 0.00994 0.05786 -0.03960
Zn2 0.00067 0.05512 -0.03623
Zn3 -0.00111 0.04691 -0.02633
Zn4 0.00491 0.04460 -0.03874
Zn5 0.00766 0.04445 -0.03299
Zn6 0.00189 0.05887 -0.02577
Cu1 0.00186 0.02820 -0.01807
Cu2 0.00270 0.02659 -0.02005
Cu3 0.00298 0.02831 -0.02061
Cu4 0.00004 0.03098 -0.01551
Cu5 0.00276 0.03646 -0.01825
Cu6 0.00300 0.03079 -0.02394
Ag1 0.00410 0.03641 -0.02940
Ag2 -0.00210 0.03790 -0.02118
Ag3 -0.00177 0.03379 -0.02070
Ag4 0.00386 0.03359 -0.03648
Ag5 0.00478 0.03602 -0.03007
Na1 0.00136 0.03398 -0.01764
I1 0.00753 -0.03886 0.02909
I2 0.00110 0.04155 0.02087
I3 -0.01940 -0.07284 0.03328
I4 0.00444 -0.06385 -0.00291
I5 0.00781 -0.03130 0.03224
I6 0.00053 0.04424 0.01119
I7 -0.02300 -0.09530 0.04619
I8 0.00428 -0.06478 -0.00555
I9 0.01145 -0.03224 0.03319
I10 -0.01097 0.03155 0.02308
I11 -0.01712 -0.07670 0.03059
I12 0.00664 -0.05819 -0.00211
I13 0.01516 -0.04542 0.02318
I14 -0.00462 0.05451 0.01151
I15 -0.01742 -0.07714 0.03465
I16 0.00544 -0.01433 -0.00434
I17 0.00606 -0.04675 0.02921
I18 -0.00473 0.05470 0.02130
I19 -0.01898 -0.06350 0.02828
I20 0.00574 -0.04730 -0.00177
I21 0.00687 -0.03870 0.02497
I22 -0.00006 0.06062 0.01891
I23 -0.01847 -0.07192 0.03634
I24 0.00419 -0.04887 0.00017

strain yy -1%
stress -0.1296 -0.7639 -0.2283 0.0675 0.0469 0.0174
ε∞ 4.684287 4.679716 4.712379 0.004609 0.006289 -0.011032
Zn1 -0.00980 -0.06865 0.04457
Zn2 -0.00251 -0.06355 0.04032
Zn3 -0.00006 -0.05708 0.03077
Zn4 -0.00618 -0.05445 0.04245
Zn5 -0.01100 -0.05227 0.03858
Zn6 -0.00353 -0.06820 0.03084
Cu1 -0.00244 -0.03590 0.02127
Cu2 -0.00173 -0.03589 0.02393
Cu3 -0.00327 -0.03642 0.02623
Cu4 0.00091 -0.03944 0.01967
Cu5 -0.00187 -0.04547 0.02165
Cu6 -0.00405 -0.03925 0.02794
Ag1 -0.00494 -0.04474 0.03458
Ag2 0.00270 -0.04675 0.02304
Ag3 0.00187 -0.04101 0.02431
Ag4 -0.00340 -0.03770 0.04005
Ag5 -0.00374 -0.04311 0.03215
Na1 -0.00131 -0.03871 0.01903
I1 -0.00787 0.04692 -0.03258
I2 -0.00105 -0.04123 -0.02179
I3 0.02194 0.08206 -0.03696
I4 -0.00617 0.07388 0.00042
I5 -0.00872 0.03838 -0.03629
I6 0.00031 -0.04626 -0.01338
I7 0.02460 0.10657 -0.05033
I8 -0.00518 0.07578 0.00302
I9 -0.01216 0.03966 -0.03750
I10 0.01427 -0.03362 -0.02488
I11 0.01751 0.08633 -0.03367
I12 -0.00664 0.06910 -0.00123
I13 -0.01349 0.05151 -0.02649
I14 0.00501 -0.05693 -0.01346
I15 0.01727 0.08826 -0.04037
I16 -0.00459 0.01740 0.00307
I17 -0.00534 0.05588 -0.03359
I18 0.00539 -0.05592 -0.02355
I19 0.01874 0.07408 -0.03210
I20 -0.00720 0.05558 -0.00026
I21 -0.00498 0.04461 -0.02738
I22 -0.00019 -0.06320 -0.02056
I23 0.01945 0.08133 -0.04037
I24 -0.00657 0.05843 -0.00115

strain zz +1%
stress 0.2488 0.2139 0.5755 0.0839 0.0684 -0.0731
ε∞ 4.632113 4.638450 4.674852 0.003024 0.005360 -0.007734
Zn1 0.04007 -0.02326 -0.00534
Zn2 0.03633 -0.01798 0.00719
Zn3 0.03967 -0.02239 0.01212
Zn4 0.04283 -0.01916 0.01079
Zn5 0.04188 -0.02933 -0.00165
Zn6 0.03150 -0.02463 -0.00386
Cu1 0.02379 -0.01664 0.00179
Cu2 0.02390 -0.01820 0.00270
Cu3 0.02014 -0.01916 0.00010
Cu4 0.02133 -0.01440 0.00007
Cu5 0.02244 -0.01959 -0.00556
Cu6 0.01712 -0.01596 0.00357
Ag1 0.03175 -0.02207 0.00554
Ag2 0.02633 -0.02150 -0.00446
Ag3 0.02082 -0.01906 -0.00097
Ag4 0.02660 -0.01794 0.00186
Ag5 0.02685 -0.02170 0.00648
Na1 0.02035 -0.02042 -0.00466
I1 0.00512 0.01348 0.04783
I2 -0.02782 0.04655 0.01148
I3 -0.03648 0.01363 0.02112
I4 -0.02807 0.00060 -0.05847
I5 0.00282 0.01813 0.05215
I6 -0.02767 0.04279 0.00630
I7 -0.02450 0.01004 0.03206
I8 -0.02037 -0.00036 -0.06328
I9 0.00488 0.01354 0.05521
I10 -0.03819 0.04949 0.01051
I11 -0.03361 0.01077 0.01872
I12 -0.01966 -0.00133 -0.04820
I13 0.00453 -0.00368 0.01827
I14 -0.02885 0.03573 -0.00230
I15 -0.03571 0.00353 0.00717
I16 -0.02752 0.00360 -0.07870
I17 0.00246 0.00766 0.03967
I18 -0.02773 0.03932 0.00260
I19 -0.03496 0.00659 0.01291
I20 -0.03184 -0.00242 -0.07699
I21 0.00200 0.01273 0.03513
I22 -0.02642 0.03673 -0.00001
I23 -0.03700 0.00729 0.01323
I24 -0.02911 -0.00104 -0.08213

strain zz -1%
stress -0.2674 -0.2260 -0.6209 -0.0967 -0.0768 0.0809
ε∞ 4.689107 4.692387 4.694595 0.010756 0.010119 -0.013242
Zn1 -0.04291 0.02676 0.00487
Zn2 -0.04223 0.02326 -0.01001
Zn3 -0.04576 0.02664 -0.01471
Zn4 -0.04878 0.02183 -0.01601
Zn5 -0.04819 0.03550 0.00121
Zn6 -0.03653 0.03104 0.00523
Cu1 -0.02828 0.02047 -0.00264
Cu2 -0.02706 0.02024 -0.00291
Cu3 -0.02415 0.02295 0.00172
Cu4 -0.02492 0.01783 0.00053
Cu5 -0.02564 0.02413 0.00683
Cu6 -0.02214 0.01925 -0.00474
Ag1 -0.03634 0.02462 -0.00547
Ag2 -0.03090 0.02450 0.00398
Ag3 -0.02564 0.02290 0.00160
Ag4 -0.03044 0.02359 -0.00335
Ag5 -0.03003 0.02622 -0.00979
Na1 -0.02255 0.02286 0.00525
I1 -0.00437 -0.01725 -0.05110
I2 0.03198 -0.04952 -0.01084
I3 0.04124 -0.01812 -0.02103
I4 0.03061 -0.00201 0.06219
I5 -0.00244 -0.02216 -0.05638
I6 0.03258 -0.04806 -0.00640
I7 0.02653 -0.01305 -0.03295
I8 0.02302 -0.00041 0.06643
I9 -0.00440 -0.01755 -0.05908
I10 0.04487 -0.05562 -0.00939
I11 0.03691 -0.01574 -0.01856
I12 0.02304 0.00100 0.05037
I13 -0.00139 0.00124 -0.01866
I14 0.03293 -0.03988 0.00252
I15 0.03896 -0.00611 -0.00875
I16 0.03265 -0.00440 0.08422
I17 -0.00020 -0.01005 -0.04312
I18 0.03174 -0.04223 -0.00285
I19 0.03812 -0.00919 -0.01335
I20 0.03576 0.00172 0.08377
I21 0.00133 -0.01753 -0.03716
I22 0.02980 -0.04065 0.00126
I23 0.04129 -0.01082 -0.01289
I24 0.03196 0.00181 0.09017

strain yz +2%
stress -0.0664 -0.1429 0.1638 0.4197 -0.1516 -0.0814
ε∞ 4.663830 4.670452 4.678550 0.021935 0.012819 -0.007410
Zn1 0.00735 -0.08408 -0.05637
Zn2 0.01860 -0.08328 -0.05184
Zn3 0.01846 -0.06864 -0.05778
Zn4 0.02174 -0.08517 -0.04874
Zn5 0.00784 -0.07648 -0.06419
Zn6 0.00416 -0.06296 -0.06304
Cu1 0.01288 -0.04419 -0.02785
Cu2 0.01625 -0.04222 -0.02696
Cu3 0.01430 -0.04654 -0.03221
Cu4 0.01495 -0.04115 -0.02826
Cu5 0.01186 -0.03894 -0.03788
Cu6 0.01156 -0.04468 -0.03085
Ag1 0.02185 -0.05964 -0.03148
Ag2 0.01123 -0.03884 -0.03903
Ag3 0.01785 -0.04146 -0.03782
Ag4 0.01484 -0.05085 -0.03434
Ag5 0.01559 -0.05063 -0.04672
Na1 0.00816 -0.03903 -0.03930
I1 -0.01747 0.06351 0.02491
I2 -0.02054 0.04309 0.08628
I3 -0.00319 0.07815 0.02539
I4 0.00172 -0.00169 0.00229
I5 -0.01557 0.06542 0.03736
I6 -0.01022 0.02616 0.08851
I7 -0.00613 0.09734 0.01775
I8 0.00380 -0.01263 0.00224
I9 -0.01722 0.07286 0.02198
I10 -0.01557 0.05240 0.09693
I11 -0.01022 0.06766 0.02415
I12 0.01251 -0.00109 -0.00070
I13 -0.00597 0.03966 -0.00166
I14 -0.02533 0.02821 0.07740
I15 -0.00666 0.06821 0.00218
I16 -0.00442 -0.00549 0.01578
I17 -0.01172 0.05323 0.01231
I18 -0.03584 0.04536 0.07531
I19 -0.01093 0.06353 0.01446
I20 -0.00018 0.00073 0.00431
I21 -0.01408 0.03853 0.02972
I22 -0.02388 0.03936 0.07823
I23 -0.00310 0.07444 0.01411
I24 -0.00928 0.00184 0.00542

strain yz -2%
stress 0.0556 0.1054 -0.1971 -0.4273 0.1583 0.0922
ε∞ 4.657765 4.660944 4.691486 -0.008373 0.002782 -0.013586
Zn1 -0.00966 0.08542 0.06465
Zn2 -0.02345 0.08812 0.05958
Zn3 -0.02354 0.07218 0.06546
Zn4 -0.02661 0.08535 0.05549
Zn5 -0.01419 0.08203 0.07284
Zn6 -0.00853 0.06886 0.07179
Cu1 -0.01665 0.04632 0.03257
Cu2 -0.01848 0.04143 0.03197
Cu3 -0.01707 0.04813 0.04015
Cu4 -0.01722 0.04304 0.03455
Cu5 -0.01385 0.04076 0.04345
Cu6 -0.01578 0.04426 0.03620
Ag1 -0.02609 0.05916 0.03724
Ag2 -0.01398 0.03829 0.04230
Ag3 -0.02062 0.04215 0.04322
Ag4 -0.01739 0.05017 0.03914
Ag5 -0.01762 0.05089 0.05004
Na1 -0.00944 0.03974 0.04183
I1 0.01950 -0.06545 -0.03138
I2 0.02362 -0.04605 -0.09304
I3 0.00761 -0.07944 -0.03106
I4 -0.00268 0.00380 -0.00194
I5 0.01769 -0.06652 -0.04377
I6 0.01474 -0.03289 -0.09643
I7 0.00915 -0.09577 -0.02392
I8 -0.00454 0.01511 -0.00191
I9 0.01894 -0.07437 -0.02974
I10 0.02200 -0.05921 -0.10441
I11 0.01261 -0.07030 -0.02865
I12 -0.01182 0.00528 -0.00084
I13 0.01035 -0.03768 -0.00282
I14 0.02974 -0.03483 -0.08458
I15 0.00885 -0.06696 -0.00830
I16 0.00615 0.00393 -0.01368
I17 0.01499 -0.05187 -0.01906
I18 0.03966 -0.04977 -0.08270
I19 0.01330 -0.06464 -0.01958
I20 -0.00019 0.00117 -0.00296
I21 0.01870 -0.04069 -0.03339
I22 0.02714 -0.04616 -0.08551
I23 0.00690 -0.07365 -0.02017
I24 0.00774 0.00068 -0.00261

strain xz +2%
stress -0.0777 -0.0915 0.1221 -0.1551 0.4968 -0.0592
ε∞ 4.663552 4.669363 4.680199 0.012397 0.019907 -0.008647
Zn1 0.07459 0.02150 0.07534
Zn2 0.07604 0.03281 0.07355
Zn3 0.05591 0.02742 0.08319
Zn4 0.05593 0.03287 0.08539
Zn5 0.06848 0.02570 0.07762
Zn6 0.07454 0.02001 0.06340
Cu1 0.03609 0.01624 0.04413
Cu2 0.03938 0.01341 0.04166
Cu3 0.05307 0.02035 0.04247
Cu4 0.04269 0.01848 0.04426
Cu5 0.04646 0.01501 0.04425
Cu6 0.03107 0.00614 0.04431
Ag1 0.05110 0.01697 0.05856
Ag2 0.04313 0.01327 0.05651
Ag3 0.04440 0.01908 0.05202
Ag4 0.03936 0.00283 0.05853
Ag5 0.03651 0.00797 0.06096
Na1 0.04896 0.01546 0.04299
I1 -0.00999 -0.02499 0.01570
I2 -0.02992 -0.02166 -0.06306
I3 0.00101 -0.00983 -0.06831
I4 -0.07761 -0.00123 -0.05795
I5 -0.02167 -0.01905 0.00952
I6 -0.03384 -0.01541 -0.06612
I7 0.00800 -0.01095 -0.04030
I8 -0.09005 0.00034 -0.03810
I9 -0.01587 -0.02293 0.01648
I10 -0.01788 -0.02550 -0.08355
I11 -0.00559 -0.01627 -0.06138
I12 -0.08155 0.00673 -0.03978
I13 -0.03167 -0.00618 0.00297
I14 -0.04091 -0.02762 -0.06182
I15 -0.03619 -0.00900 -0.06778
I16 -0.10485 -0.00647 -0.05725
I17 -0.00917 -0.01587 0.00148
I18 -0.04450 -0.03712 -0.05696
I19 -0.01756 -0.01345 -0.07319
I20 -0.07913 0.00401 -0.07003
I21 -0.02861 -0.01785 0.00252
I22 -0.04339 -0.02539 -0.05500
I23 -0.02339 -0.00688 -0.07410
I24 -0.08337 -0.00293 -0.06312

strain xz -2%
stress 0.0321 0.0823 -0.1685 0.1549 -0.5043 0.0638
ε∞ 4.658100 4.661758 4.689861 0.001367 -0.004769 -0.012282
Zn1 -0.07833 -0.01764 -0.08441
Zn2 -0.08129 -0.02693 -0.08392
Zn3 -0.06118 -0.02262 -0.09060
Zn4 -0.06051 -0.02905 -0.09476
Zn5 -0.07546 -0.01838 -0.08520
Zn6 -0.08014 -0.01314 -0.07097
Cu1 -0.04090 -0.01117 -0.05004
Cu2 -0.04133 -0.00931 -0.04699
Cu3 -0.05608 -0.01524 -0.04832
Cu4 -0.04643 -0.01421 -0.04949
Cu5 -0.04940 -0.00956 -0.04971
Cu6 -0.03260 -0.00217 -0.04931
Ag1 -0.05529 -0.01212 -0.06306
Ag2 -0.04706 -0.00925 -0.06254
Ag3 -0.04717 -0.01409 -0.05759
Ag4 -0.03921 0.00407 -0.06442
Ag5 -0.03560 -0.00297 -0.06733
Na1 -0.05064 -0.01226 -0.04711
I1 0.00762 0.02181 -0.01724
I2 0.03155 0.01823 0.06908
I3 0.00647 0.00427 0.07350
I4 0.08199 -0.00275 0.06658
I5 0.01851 0.01598 -0.01105
I6 0.03760 0.01012 0.07010
I7 -0.00548 0.00695 0.04358
I8 0.09304 -0.00327 0.04854
I9 0.01352 0.02026 -0.01906
I10 0.02400 0.01920 0.08743
I11 0.01048 0.01074 0.06673
I12 0.08661 -0.00891 0.04810
I13 0.03009 0.00396 -0.00306
I14 0.04523 0.02193 0.06801
I15 0.04099 0.00591 0.07299
I16 0.10891 0.00434 0.06902
I17 0.00716 0.01388 -0.00388
I18 0.04755 0.03190 0.06367
I19 0.02348 0.01014 0.07915
I20 0.08200 -0.00607 0.07957
I21 0.02669 0.01278 -0.00232
I22 0.04647 0.02041 0.06117
I23 0.02965 0.00207 0.08047
I24 0.08447 0.00216 0.07467

strain xy +2%
stress 0.1816 -0.0377 -0.1590 -0.0842 -0.0570 0.2328
ε∞ 4.653709 4.667108 4.691710 0.009425 0.010221 0.011439
Zn1 -0.04180 0.01545 0.01819
Zn2 -0.04541 0.00975 0.02830
Zn3 -0.05730 0.00971 0.02455
Zn4 -0.05275 0.01178 0.03333
Zn5 -0.05255 0.01964 0.02009
Zn6 -0.04542 0.01071 0.01223
Cu1 -0.03207 0.00627 0.01105
Cu2 -0.03275 0.00225 0.01419
Cu3 -0.03204 -0.00077 0.01506
Cu4 -0.03279 0.00046 0.01175
Cu5 -0.03386 0.00097 0.00946
Cu6 -0.02655 0.01352 0.00934
Ag1 -0.04907 0.00852 0.01819
Ag2 -0.04180 -0.00245 0.00984
Ag3 -0.03653 -0.00475 0.01755
Ag4 -0.03416 0.01326 0.01113
Ag5 -0.03293 0.01385 0.01104
Na1 -0.03847 -0.00009 0.00760
I1 0.03346 0.01622 -0.01938
I2 0.05170 -0.00295 -0.02049
I3 0.00697 -0.03986 -0.00385
I4 0.02695 0.00865 -0.00003
I5 0.04383 0.01445 -0.01632
I6 0.05825 -0.00813 -0.01180
I7 0.00691 -0.03942 -0.00948
I8 0.01628 0.01369 0.00016
I9 0.02948 0.02667 -0.01876
I10 0.04308 -0.02784 -0.02142
I11 -0.00122 -0.02964 -0.01277
I12 0.02480 0.01443 0.00788
I13 0.05010 0.02504 -0.00758
I14 0.06682 -0.01379 -0.02621
I15 -0.01231 -0.03270 -0.00828
I16 0.02649 0.00268 -0.00399
I17 0.03678 0.01648 -0.01719
I18 0.06686 -0.00848 -0.03626
I19 -0.00279 -0.04038 -0.00937
I20 0.02065 0.00586 0.00231
I21 0.05199 0.00872 -0.01735
I22 0.05949 -0.00577 -0.02371
I23 0.00001 -0.03707 -0.00266
I24 0.01368 0.00506 -0.00633

strain xy -2%
stress -0.1935 0.0286 0.1487 0.0894 0.0660 -0.2412
ε∞ 4.668160 4.664623 4.678618 0.004174 0.005225 -0.032315
Zn1 0.04750 -0.01498 -0.01834
Zn2 0.04847 -0.00600 -0.02928
Zn3 0.06061 -0.00779 -0.02348
Zn4 0.05665 -0.01031 -0.03399
Zn5 0.05520 -0.01659 -0.01930
Zn6 0.04766 -0.00779 -0.01173
Cu1 0.03436 -0.00489 -0.01090
Cu2 0.03630 -0.00271 -0.01388
Cu3 0.03526 0.00158 -0.01461
Cu4 0.03596 0.00025 -0.01093
Cu5 0.03769 -0.00008 -0.01009
Cu6 0.02647 -0.01368 -0.00892
Ag1 0.05129 -0.00823 -0.01679
Ag2 0.04423 0.00187 -0.01144
Ag3 0.03878 0.00562 -0.01791
Ag4 0.03597 -0.01121 -0.01195
Ag5 0.03572 -0.01317 -0.01251
Na1 0.04004 0.00129 -0.00900
I1 -0.03680 -0.01758 0.01949
I2 -0.05431 0.00524 0.02070
I3 -0.00561 0.03852 0.00322
I4 -0.03115 -0.00781 0.00025
I5 -0.04773 -0.01655 0.01748
I6 -0.06047 0.00702 0.01075
I7 -0.00639 0.03902 0.00829
I8 -0.02012 -0.01333 0.00028
I9 -0.03385 -0.02789 0.01887
I10 -0.04187 0.02750 0.02016
I11 0.00081 0.02677 0.01229
I12 -0.02788 -0.01406 -0.00781
I13 -0.05203 -0.02844 0.00880
I14 -0.06958 0.01169 0.02523
I15 0.01126 0.03190 0.00682
I16 -0.02786 -0.00526 0.00584
I17 -0.03964 -0.01757 0.01704
I18 -0.06950 0.00814 0.03505
I19 0.00204 0.04017 0.00896
I20 -0.02356 -0.00521 -0.00134
I21 -0.05397 -0.01297 0.01989
I22 -0.06307 0.00455 0.02352
I23 0.00047 0.03596 0.00299
I24 -0.01735 -0.00299 0.00829
```

For the strain xx, ε∞ xx has the slope (4.647349 − 4.673471)/0.02 = -1.3061. The slope of the inverse is −ε∞⁻¹ (slope) ε∞⁻¹. Here and for the indices, ε∞ is the unstrained one of the permittivity's run, from a mesh of 2×2×2, whose xx, yy, zz, yz, xz and xy are 4.7313, 4.7353, 4.7391, 0.0028, 0.0049, -0.0126. With the light's pairs xx, yy, zz, yz, xz and xy as rows and the strains as columns, and averaged over the symmetry, p with the atoms held is:

```
 0.058   0.106   0.127  -0.007  -0.006   0.016
 0.108   0.065   0.120  -0.011  -0.008  -0.003
 0.129   0.123   0.044   0.014   0.011  -0.015
-0.006  -0.010   0.017  -0.034  -0.012  -0.006
-0.004  -0.007   0.010  -0.011  -0.028  -0.006
 0.016  -0.002  -0.012  -0.007  -0.004  -0.049
```

The strain's forces shift the atoms by the inverse of the force constants times those forces, and the Raman tensors turn the shifts into a further change of ε∞, 4π/V times their product. That adds:

```
 0.031   0.080   0.060   0.006   0.006  -0.008
 0.081   0.026   0.068   0.014   0.008   0.007
 0.061   0.071   0.041  -0.015  -0.006   0.016
 0.002   0.010  -0.013  -0.017   0.013   0.005
 0.009   0.002  -0.012   0.014  -0.025   0.005
-0.014   0.004   0.010   0.004   0.005  -0.002
```

So the whole tensor is:

```
 0.089   0.186   0.187  -0.001   0.000   0.008
 0.189   0.091   0.188   0.003  -0.001   0.004
 0.190   0.194   0.085   0.000   0.005   0.001
-0.004  -0.001   0.005  -0.051   0.001  -0.001
 0.005  -0.005  -0.001   0.003  -0.053   0.000
 0.002   0.002  -0.002  -0.003   0.001  -0.051
```

The strain xx was repeated from a mesh of 3×3×3, which returned these values of ε∞ for its two senses:

```
4.706042 4.700895 4.701955 0.005185 0.006138 -0.016064
4.735851 4.749963 4.761114 0.002064 0.004661 -0.008578
```

Its largest entry is p₃₂ = 0.194. The tests of the frequencies move the ions' part by up to 0.0001, and an error of 8% in every Raman tensor, half of the largest change that the finer mesh made in a tensor's square, by up to 0.0067. That repeat moves its column by up to 0.0082. In quadrature, and rounded up, that is ±0.011. The cutoff and the size of the strains weren't tested.

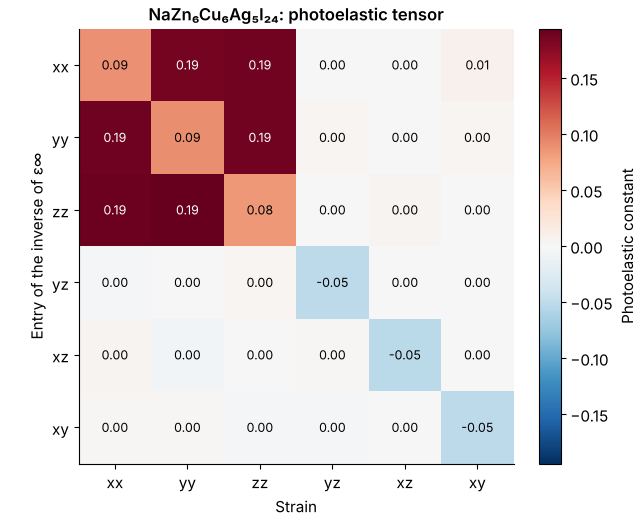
The photoelastic constants of ordering F2-51 (P1), with the atoms free: the change of each entry of the inverse of ε∞ for each strain.

The same stresses and forces give the elastic constants in GPa, with the atoms free:

```
36.8  14.0  18.5  -1.3  -0.8   2.3
14.0  38.4  17.4  -1.8  -1.2  -1.2
18.5  17.4  34.1   2.3   0.9  -2.6
-1.3  -1.8   2.3   9.4  -2.4  -0.8
-0.8  -1.2   0.9  -2.4  10.6  -0.7
 2.3  -1.2  -2.6  -0.8  -0.7   6.8
```

Their inverse gives the strains for a pressure of 1 GPa as -1.4440, -1.4695, -1.4054, -0.2216, -0.2199, -0.3427%. Through p, ε∞ then changes by 0.14941, 0.15064 and 0.15273 along x, y and z, and over 2n that is 0.03435, 0.03461 and 0.03508 in the index for each GPa.

Sound bends light in proportion to n⁶p²/ρv³. The density ρ is 5309 kg/m³, and the speed v of a compression along each axis, taken as √(C/ρ) with that axis's own constant, is 2635, 2690 and 2536 m/s. With the light's polarisation as rows and the sound's direction as columns, the figures in 10⁻¹⁵ s³/kg are:

```
 8.69  35.48  42.71
39.02   8.43  43.31
39.46  38.78   8.86
```

That leaves out the coupling to shear waves along an axis of low symmetry.

The error bars are numerical, and rounded up. They leave out the functional's own error, which is usually the larger, and all effects of temperature.

```
Our DFT code, r²SCAN+rVV10, the stress and forces of a strained cell: 42 atoms (P1 at rest), 3×3×3 k-points, 500 eV, 46 s (median of 12 runs) on one NVIDIA GB200 GPU
Our DFT code, r²SCAN, ε∞ of a strained cell: 42 atoms (P1 at rest), 2×2×2 k-points, 500 eV, 132 s (median of 12 runs) on one NVIDIA GB200 GPU
Our DFT code, r²SCAN, ε∞ of a strained cell, from a finer mesh: 42 atoms (P1 at rest), 3×3×3 k-points, 500 eV, 4.3 min (median of 2 runs) on one NVIDIA GB200 GPU
```
